# Polymorphs under pressure: Al5Bi2Cl21, polymorph F1

DFT here is VASP in r²SCAN+rVV10.

The nominal charges in Al5Bi2Cl21 are Al +3, Bi +3 and Cl -1.

## The polymorphs of Al5Bi2Cl21 under pressure

Pressure favours the denser polymorph, since its free energy rises at a rate equal to its volume. All are counted from F1, which has the lowest free energy at 300 K among those calculated in DFT, though it need not have the lowest static energy. To first order, one that lies ΔF above it and differs in volume by ΔV overtakes it at P = −ΔF/ΔV, where one GPa times one Å³ is 6.2415 meV. The static energy ΔE gives a second estimate, without vibrations or the orderings' entropy.

No new runs are needed for this. A static energy is that of the polymorph's lowest state, as it was relaxed for the ranking in r²SCAN+rVV10, with no spin–orbit coupling, and a volume is the mean over its states by their shares at 300 K. The free energies are those of the polymorphs' ranking, which adds the learned potential's harmonic vibrations and the orderings' entropy to DFT's energies. A relaxation settles a volume only roughly, so a ΔV within a chosen 0.5%, here 0.124 Å³/atom, is taken to leave the crossing unresolved.

| polymorph | volume (Å³/atom) | ΔV (Å³/atom) | ΔF at 300 K (meV/atom) | static ΔE (meV/atom) | crossing at 300 K (GPa) | static crossing (GPa) |
| --- | --- | --- | --- | --- | --- | --- |
| F1 | 24.710 | 0.000 | 0.00 | 0.00 | — | — |
| F2 | 24.745 | +0.035 | +2.19 | +1.95 | unresolved | unresolved |
| F3 | 24.705 | -0.005 | +2.43 | +1.99 | unresolved | unresolved |
| S458 | 24.870 | +0.160 | +2.87 | +2.99 | none | none |
| S477 | 28.070 | +3.360 | +10.95 | +22.85 | none | none |
| S456 | 25.097 | +0.387 | +11.32 | +12.45 | none | none |
| S467 | 25.262 | +0.552 | +11.60 | +13.13 | none | none |
| S457 | 24.946 | +0.236 | +12.30 | +12.50 | none | none |
| S465 | 26.056 | +1.346 | +13.33 | +16.33 | none | none |
| S504 | 28.571 | +3.861 | +14.45 | +29.98 | none | none |
| S503 | 28.708 | +3.998 | +17.30 | +32.63 | none | none |
| S515 | 29.364 | +4.654 | +19.47 | +36.16 | none | none |
| S530 | 30.422 | +5.712 | +19.63 | +35.03 | none | none |
| S627 | 27.043 | +2.333 | +25.49 | +39.61 | none | none |
| S588 | 30.067 | +5.357 | +28.06 | +47.09 | none | none |
| S642 | 29.911 | +5.201 | +29.04 | +47.99 | none | none |
| S775 | 30.242 | +5.532 | +32.24 | +52.16 | none | none |
| S931 | 29.709 | +4.999 | +36.30 | +56.16 | none | none |

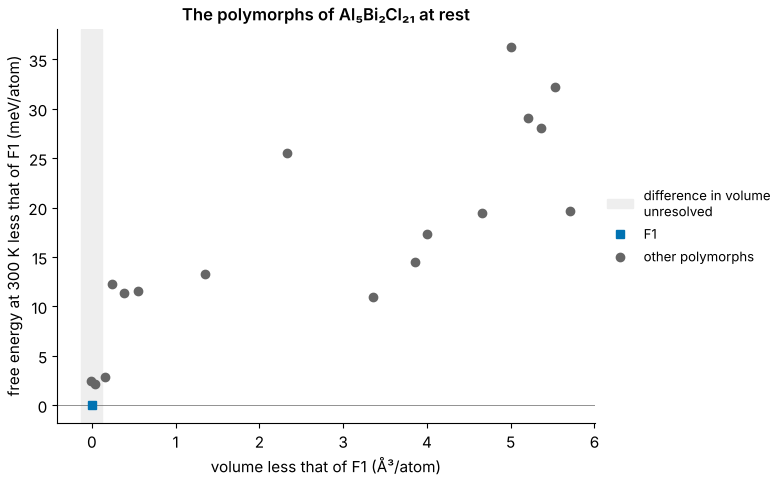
Each polymorph's free energy at 300 K against its static volume, both counted from those of F1. Pressure favours the points to the left.

First order neglects that two polymorphs may compress differently, so it holds only at a pressure that is small beside the bulk modulus. That of F1's main ordering is 16.2 GPa, and the order is followed to a fifth of it, 3.2 GPa. No polymorph that is more than 0.5% denser overtakes F1 at 300 K up to 3.2 GPa. Allowing for a volume that is up to 0.124 Å³/atom smaller than calculated, F3 might overtake F1 below 3.2 GPa.

### How far to trust it

The thermal terms are the learned potential's and harmonic, which is poor for a polymorph with soft modes, and nothing here measures their error. The volumes are static ones at rest, so thermal expansion is left out. Only polymorphs that were calculated in DFT are compared, so a denser one that is high at rest would be missed, and so would decomposition into other compounds.
